# The orderings of LiInAgAuI6 on framework F3

The nominal charges in LiInAgAuI6 are Li +1, In +3, Ag +1, Au +1 and I -1. This lists ways in which its elements can be arranged on one framework, each relaxed, atoms and cell together. These energies come from a learned interatomic potential, not from DFT, and are for static structures at zero pressure.

Framework F3 was taken from state S51. In its cell of 40 atoms, Li, Ag and Au share sites, which gives 34650 arrangements. With the shared sites taken as alike it has space group P1, and 1 symmetry operations map the cell on itself. 1029 distinct ones were relaxed. A lattice cluster expansion proposed most of them, by importance sampling, but every energy is the potential's own. In 476 the atoms left the framework as they relaxed.

The mean cell, in Å and degrees: a 6.215, b 7.601, c 33.639, α 93.5, β 90.0, γ 114.2
Its other atoms, in fractional coordinates:
In 0.561 0.061 0.460
In 0.895 0.732 0.123
In 0.053 0.052 0.960
In 0.272 0.562 0.711
I 0.371 0.200 0.022
I 0.259 0.064 0.306
I 0.910 0.240 0.220
I 0.461 0.366 0.442
I 0.158 0.756 0.478
I 0.207 0.866 0.185
I 0.588 0.725 0.276
I 0.061 0.582 0.060
I 0.733 0.924 0.397
I 0.802 0.038 0.104
I 0.063 0.549 0.361
I 0.493 0.425 0.141
I 0.873 0.204 0.523
I 0.765 0.071 0.809
I 0.368 0.257 0.729
I 0.960 0.361 0.943
I 0.653 0.746 0.978
I 0.671 0.872 0.692
I 0.096 0.701 0.773
I 0.574 0.576 0.558
I 0.233 0.924 0.897
I 0.265 0.059 0.610
I 0.564 0.553 0.860
I 0.965 0.429 0.647
The shared sites:
1 0.474 0.890 0.042
2 0.190 0.245 0.374
3 0.670 0.386 0.793
4 0.681 0.253 0.875
5 0.332 0.549 0.208
6 0.162 0.392 0.291
7 0.998 0.893 0.543
8 0.839 0.753 0.625
9 0.763 0.494 0.246
10 0.658 0.289 0.340
11 0.403 0.794 0.593
12 0.159 0.294 0.842

Each line gives the elements on the shared sites in that order, the space group before relaxing if it isn't P1, the number of arrangements that symmetry makes the same as this one, the relaxed volume in Å³/atom, and the energy in meV per atom above the lowest state of LiInAgAuI6 that the search found. These are the 100 lowest of the 1029, in no order.

Li Ag Li Ag Ag Li Ag Li Au Au Au Au, ×1, 36.30, +4.4
Li Li Ag Li Ag Li Ag Ag Au Au Au Au, ×1, 36.29, +3.9
Li Li Ag Li Ag Ag Li Au Au Au Ag Au, ×1, 36.09, +10.0
Li Ag Ag Li Li Ag Li Au Au Au Ag Au, ×1, 36.09, +9.9
Li Ag Ag Li Li Li Ag Ag Au Au Au Au, ×1, 36.30, +4.0
Li Ag Ag Li Ag Li Li Ag Au Au Au Au, ×1, 36.30, +4.4
Ag Ag Li Li Li Ag Li Ag Au Au Au Au, ×1, 36.29, +3.0
Ag Li Ag Ag Li Ag Li Li Au Au Au Au, ×1, 36.31, +3.1
Li Ag Au Li Li Ag Li Ag Au Au Au Ag, ×1, 36.09, +10.0, left the framework
Li Au Li Li Ag Ag Ag Ag Au Li Au Au, ×1, 36.39, +10.2, left the framework
Ag Li Li Li Li Ag Ag Ag Au Au Au Au, ×1, 36.29, +3.2
Li Li Au Li Li Ag Ag Ag Au Au Au Ag, ×1, 36.12, +10.1, left the framework
Ag Li Li Li Ag Ag Li Ag Au Au Au Au, ×1, 36.28, +3.0
Li Li Li Li Ag Ag Ag Au Au Au Ag Au, ×1, 36.15, +10.4
Li Ag Ag Ag Li Li Ag Li Au Au Au Au, ×1, 36.25, +4.0
Li Ag Ag Ag Ag Li Li Li Au Au Au Au, ×1, 36.29, +3.8
Ag Ag Ag Li Au Ag Li Li Li Au Au Au, ×1, 36.54, +11.0, left the framework
Li Ag Li Li Ag Li Ag Ag Au Au Au Au, ×1, 36.25, +3.8
Li Ag Li Li Li Ag Ag Au Au Au Ag Au, ×1, 36.17, +10.3
Li Li Ag Ag Ag Li Ag Li Au Au Au Au, ×1, 36.27, +3.9
Ag Li Li Ag Li Ag Ag Li Au Au Au Au, ×1, 36.36, +3.8
Li Li Au Ag Ag Ag Li Li Au Au Au Ag, ×1, 36.16, +10.2, left the framework
Li Li Ag Li Ag Ag Au Li Au Au Ag Au, ×1, 36.12, +10.2, left the framework
Ag Li Li Ag Ag Ag Li Li Au Au Au Au, ×1, 36.27, +3.0
Ag Ag Li Ag Li Ag Li Li Au Au Au Au, ×1, 36.28, +3.0
Li Ag Li Au Li Ag Li Ag Au Au Au Ag, ×1, 36.11, +10.3
Li Au Li Ag Ag Ag Ag Li Au Li Au Au, ×1, 36.45, +10.8, left the framework
Li Au Ag Ag Au Ag Li Li Li Ag Au Au, ×1, 36.35, +5.4, left the framework
Ag Li Ag Li Li Ag Li Ag Au Au Au Au, ×1, 36.35, +3.7
Li Ag Ag Li Li Ag Au Li Au Au Ag Au, ×1, 36.10, +9.9, left the framework
Li Ag Li Li Li Ag Ag Ag Au Au Au Au, ×1, 36.16, +2.3
Li Li Ag Ag Ag Ag Li Li Au Au Au Au, ×1, 36.20, +2.2
Li Li Ag Ag Li Ag Ag Li Au Au Au Au, ×1, 36.21, +3.1
Li Ag Li Li Ag Ag Li Ag Au Au Au Au, ×1, 36.18, +2.3
Li Li Li Li Ag Ag Ag Ag Au Au Au Au, ×1, 36.16, +2.1
Li Ag Ag Ag Li Ag Li Li Au Au Au Au, ×1, 36.19, +2.1
Ag Ag Li Ag Ag Li Li Li Au Au Au Au, ×1, 36.40, +4.5
Ag Li Ag Li Li Li Ag Ag Au Au Au Au, ×1, 36.37, +4.1
Ag Li Ag Li Ag Li Li Ag Au Au Au Au, ×1, 36.38, +4.6
Ag Ag Li Ag Li Li Ag Li Au Au Au Au, ×1, 36.39, +4.7
Ag Ag Ag Li Li Li Li Ag Au Au Au Au, ×1, 36.40, +4.7
Ag Li Li Ag Ag Li Ag Li Au Au Au Au, ×1, 36.37, +4.7
Ag Li Li Li Ag Ag Au Ag Au Au Li Au, ×1, 36.55, +10.8, left the framework
Li Ag Ag Li Li Ag Li Ag Au Au Au Au, ×1, 36.21, +2.8
Li Li Li Ag Ag Ag Ag Li Au Au Au Au, ×1, 36.20, +2.8
Li Li Ag Li Ag Ag Li Ag Au Au Au Au, ×1, 36.20, +2.8
Li Ag Li Ag Li Ag Ag Li Au Au Au Au, ×1, 36.21, +2.8
Li Ag Li Ag Ag Ag Li Li Au Au Au Au, ×1, 36.21, +2.3
Li Li Ag Li Li Ag Ag Ag Au Au Au Au, ×1, 36.27, +3.0
Ag Li Li Li Ag Li Ag Ag Au Au Au Au, ×1, 36.32, +4.0
Ag Ag Ag Ag Li Li Li Li Au Au Au Au, ×1, 36.35, +4.0
Ag Li Ag Ag Li Li Ag Li Au Au Au Au, ×1, 36.38, +4.1
Ag Ag Li Li Ag Li Li Ag Au Au Au Au, ×1, 36.39, +4.5
Ag Ag Li Li Li Li Ag Ag Au Au Au Au, ×1, 36.33, +4.1
Ag Li Ag Ag Ag Li Li Li Au Au Au Au, ×1, 36.35, +4.0
Li Li Li Li Ag Au Ag Ag Au Ag Au Au, ×1, 36.22, +10.8, left the framework
Ag Ag Li Li Ag Li Ag Li Au Au Au Au, ×1, 36.40, +4.5
Ag Li Ag Ag Li Li Li Ag Au Au Au Au, ×1, 36.36, +4.0
Li Li Li Ag Ag Ag Li Ag Au Au Au Au, ×1, 36.20, +2.8
Li Ag Ag Li Li Ag Ag Li Au Au Au Au, ×1, 36.22, +2.9
Li Ag Ag Li Ag Ag Li Li Au Au Au Au, ×1, 36.19, +2.3
Li Li Li Ag Li Ag Ag Ag Au Au Au Au, ×1, 36.22, +3.0
Li Ag Li Ag Li Ag Li Ag Au Au Au Au, ×1, 36.22, +2.8
Li Li Ag Li Ag Ag Ag Li Au Au Au Au, ×1, 36.20, +2.9
Ag Ag Li Ag Li Li Li Ag Au Au Au Au, ×1, 36.41, +4.7
Ag Li Ag Li Ag Li Ag Li Au Au Au Au, ×1, 36.39, +4.7
Ag Li Li Li Ag Ag Ag Au Au Au Li Au, ×1, 36.52, +10.7, left the framework
Li Ag Ag Au Li Ag Li Ag Au Au Au Li, ×1, 36.49, +10.9, left the framework
Ag Ag Ag Li Ag Li Li Li Au Au Au Au, ×1, 36.38, +4.6
Li Li Ag Au Ag Ag Li Ag Au Au Au Li, ×1, 36.49, +11.0, left the framework
Ag Li Li Ag Li Li Ag Ag Au Au Au Au, ×1, 36.36, +4.1
Ag Li Li Ag Ag Li Li Ag Au Au Au Au, ×1, 36.39, +4.6
Ag Ag Ag Li Li Li Ag Li Au Au Au Au, ×1, 36.39, +4.7
Ag Ag Au Li Li Ag Li Li Au Au Au Ag, ×1, 36.18, +10.5, left the framework
Li Ag Li Li Ag Ag Ag Li Au Au Au Au, ×1, 36.17, +2.3
Li Li Ag Ag Li Ag Li Ag Au Au Au Au, ×1, 36.21, +3.0
Ag Ag Ag Li Li Ag Li Li Au Au Au Au, ×1, 36.27, +3.0
Ag Li Li Ag Li Ag Li Ag Au Au Au Au, ×1, 36.36, +3.8
Ag Li Ag Li Li Ag Ag Li Au Au Au Au, ×1, 36.35, +3.8
Li Li Li Ag Ag Ag Au Li Au Au Ag Au, ×1, 36.10, +10.2, left the framework
Ag Li Ag Li Ag Ag Li Li Au Au Au Au, ×1, 36.27, +3.1
Li Ag Ag Ag Li Li Li Ag Au Au Au Au, ×1, 36.30, +3.9
Li Li Ag Li Ag Ag Ag Au Au Au Li Au, ×1, 36.46, +10.8, left the framework
Li Li Ag Ag Ag Li Li Ag Au Au Au Au, ×1, 36.28, +3.9
Ag Li Au Ag Ag Ag Li Li Au Au Au Li, ×1, 36.61, +11.0, left the framework
Li Li Ag Ag Li Li Ag Ag Au Au Au Au, ×1, 36.24, +3.3
Li Ag Au Li Li Ag Ag Li Au Au Au Ag, ×1, 36.12, +10.3, left the framework
Ag Ag Li Li Ag Ag Li Li Au Au Au Au, ×1, 36.27, +2.5
Li Li Ag Au Ag Ag Li Li Au Au Au Ag, ×1, 36.16, +10.4
Ag Ag Li Li Li Ag Ag Li Au Au Au Au, ×1, 36.29, +3.0
Li Ag Au Li Ag Ag Li Li Au Au Au Ag, ×1, 36.08, +9.8, left the framework
Li Li Ag Ag Li Ag Au Li Au Au Ag Au, ×1, 36.12, +10.2, left the framework
Ag Li Li Li Ag Ag Ag Li Au Au Au Au, ×1, 36.27, +3.0
Li Li Au Li Ag Ag Ag Li Au Au Au Ag, ×1, 36.13, +10.2, left the framework
Li Li Li Ag Ag Ag Au Ag Au Au Li Au, ×1, 36.47, +10.9, left the framework
Li Ag Li Ag Li Li Ag Ag Au Au Au Au, ×1, 36.25, +4.0
Li Ag Li Ag Ag Li Li Ag Au Au Au Au, ×1, 36.32, +4.4
Li Ag Ag Li Ag Li Ag Li Au Au Au Au, ×1, 36.30, +4.5
Li Ag Li Li Ag Ag Ag Au Au Au Li Au, ×1, 36.42, +10.2
Li Li Li Ag Ag Li Ag Ag Au Au Au Au, ×1, 36.28, +3.8

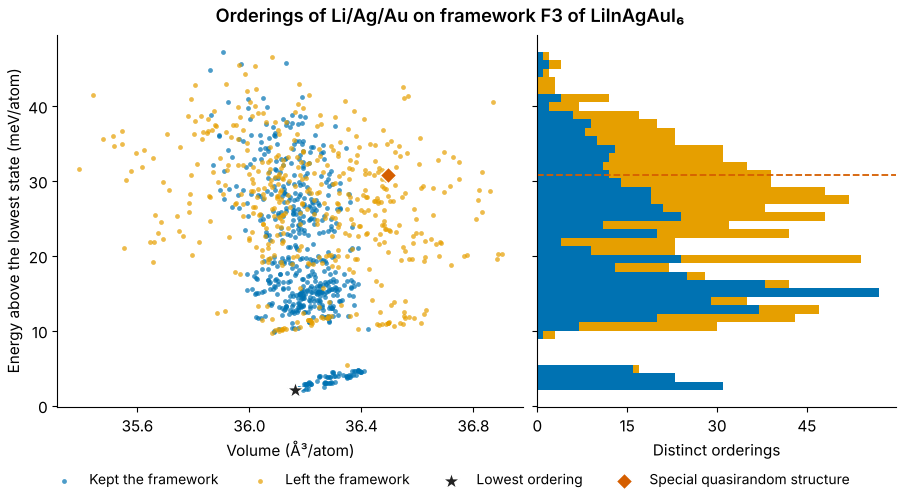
A sample of 1,029 orderings of Li/Ag/Au in the 40-atom cell of framework F3, weighted towards low energies, lies from +2.1 to +47.3 meV/atom once relaxed. The special quasirandom structure lies at +30.8. In 476 the atoms left the framework.
